# Thermal conductivity of the lattice: SrVPo3, polymorph S1

The DFT runs are in VASP (r²SCAN+rVV10).

The nominal charges in SrVPo3 are Sr +2, V +4 and Po -2.

The potential here is PET-MAD (pet-mad-s v1.6.0), an open one that learned r²SCAN and covers these elements. It has no spin–orbit coupling, and no bar covers that. Po is given a mass of 208.98, and the heat and damage of radioactive decay are left out.

Phonons carry heat in two ways. Each mode travels as a particle until it is scattered, which gives κ = Σ c·v·v·τ/V from its heat capacity c, group velocity v and lifetime τ. Where branches lie closer together than their widths, heat also passes between them like a wave. That second part, the coherence, comes from the terms of the Green–Kubo formula that join two different branches at one wave vector, each weighted by a Lorentzian of their difference in frequency with the sum of their widths. It is negligible in simple crystals, but its share grows with temperature, and it can dominate in large or soft cells. Both need the modes' widths, and so the cubic part of the energy.

## Polymorph S1

The structure (20 atoms in the primitive cell) is at rest in the potential, and its harmonic constants come from a supercell of 180 atoms.

### How anharmonic it is

Six supercells were drawn at each temperature from the harmonic phonons' own distribution of displacements, with zero-point motion and without modes under 0.3 THz. The measure is the rms of the force that the harmonic constants miss, over the rms of the whole force. Perturbation theory is taken here to be rough where that passes 0.4.

| T (K) | All atoms | V | Sr | Po |
| --- | --- | --- | --- | --- |
| 100 | 0.159 | 0.135 | 0.187 | 0.170 |
| 300 | 0.250 | 0.234 | 0.320 | 0.243 |
| 600 | 0.346 | 0.333 | 0.419 | 0.333 |

### Third-order force constants

Each atom of the primitive cell was moved by ±0.03 Å along each axis, together with each atom within 6.87 Å of it, in a supercell of 100 atoms. That took 30,960 supercells. From the force F on a third atom, Φ = −[F(+,+) − F(+,−) − F(−,+) + F(−,−)]/(4h²), where h is the step. The constants were kept for the 20,372 ordered sets of three atoms, the first in the primitive cell, that all lie within that range of one another. They should not depend on the order of the three, and averaging over the orders changed them by 1.10%. They should also sum to zero over any one atom, since moving the whole crystal costs nothing. The cut-off breaks that rule slightly, and restoring it changed them by 2.34%.

### Widths

A mode decays into two others, or merges with one, at a rate given by the golden rule, and its width is that rate over 2π. The sum runs over a mesh of 324 wave vectors, of which 163 are distinct, with tetrahedra for the conservation of energy. Natural isotopes add a width that doesn't depend on temperature. Widths here are full widths in THz, and a lifetime is τ = 1/(2π × width). These are the optical modes at Γ. The rule fails for a mode that is wider than its frequency, and overstates the isotopes' width in a flat branch. No separate long-range electric term is added to the phonons, so the splitting of longitudinal from transverse optical modes is missing at Γ and rough near it.

| Mode | THz | Width at 100 K | 300 K | 600 K | From isotopes | Lifetime at 300 K (ps) |
| --- | --- | --- | --- | --- | --- | --- |
| 4 | 0.19 | 0.0580 | 0.1768 | overdamped | 0.0000 | 0.900 |
| 5 | 0.37 | 0.0540 | 0.1651 | 0.3308 | 0.0000 | 0.964 |
| 6 | 0.91 | 0.0363 | 0.1111 | 0.2227 | 0.0000 | 1.43 |
| 7 | 0.93 | 0.0828 | 0.2545 | 0.5103 | 0.0000 | 0.625 |
| 8 | 1.03 | 0.0383 | 0.1172 | 0.2349 | 0.0000 | 1.36 |
| 9 | 1.08 | 0.0387 | 0.1196 | 0.2398 | 0.0000 | 1.33 |
| 10 | 1.10 | 0.0685 | 0.2093 | 0.4193 | 0.0000 | 0.760 |
| 11 | 1.15 | 0.0177 | 0.0549 | 0.1102 | 0.0000 | 2.90 |
| 12 | 1.21 | 0.0221 | 0.0681 | 0.1365 | 0.0000 | 2.34 |
| 13 | 1.48 | 0.0790 | 0.2424 | 0.4858 | 0.0000 | 0.657 |
| 14 | 1.50 | 0.0525 | 0.1615 | 0.3239 | 0.0000 | 0.985 |
| 15 | 1.63 | 0.0234 | 0.0723 | 0.1449 | 0.0000 | 2.20 |
| 16 | 1.67 | 0.0381 | 0.1207 | 0.2430 | 0.0000 | 1.32 |
| 17 | 1.70 | 0.0299 | 0.0959 | 0.1933 | 0.0000 | 1.66 |
| 18 | 1.76 | 0.0439 | 0.1335 | 0.2674 | 0.0000 | 1.19 |
| 19 | 2.00 | 0.0065 | 0.0235 | 0.0482 | 0.0000 | 6.76 |
| 20 | 2.01 | 0.0226 | 0.0704 | 0.1416 | 0.0000 | 2.26 |
| 21 | 2.03 | 0.0263 | 0.0828 | 0.1667 | 0.0000 | 1.92 |
| 22 | 2.11 | 0.0249 | 0.0798 | 0.1612 | 0.0000 | 1.99 |
| 23 | 2.14 | 0.0232 | 0.0731 | 0.1473 | 0.0000 | 2.18 |
| 24 | 2.17 | 0.0281 | 0.0882 | 0.1776 | 0.0000 | 1.80 |
| 25 | 2.22 | 0.0175 | 0.0639 | 0.1311 | 0.0000 | 2.49 |
| 26 | 2.23 | 0.0240 | 0.0755 | 0.1521 | 0.0000 | 2.11 |
| 27 | 2.25 | 0.0277 | 0.0842 | 0.1688 | 0.0000 | 1.89 |
| 28 | 2.58 | 0.0553 | 0.1639 | 0.3275 | 0.0053 | 0.941 |
| 29 | 2.67 | 0.0424 | 0.1266 | 0.2531 | 0.0005 | 1.25 |
| 30 | 2.67 | 0.0423 | 0.1260 | 0.2518 | 0.0006 | 1.26 |
| 31 | 2.69 | 0.0325 | 0.0975 | 0.1949 | 0.0008 | 1.62 |
| 32 | 2.71 | 0.0556 | 0.1650 | 0.3298 | 0.0009 | 0.959 |
| 33 | 2.77 | 0.0184 | 0.0554 | 0.1109 | 0.0001 | 2.87 |
| 34 | 2.78 | 0.0153 | 0.0462 | 0.0924 | 0.0001 | 3.44 |
| 35 | 2.80 | 0.0170 | 0.0512 | 0.1024 | 0.0001 | 3.11 |
| 36 | 2.83 | 0.0632 | 0.1887 | 0.3772 | 0.0005 | 0.842 |
| 37 | 2.87 | 0.0274 | 0.0815 | 0.1629 | 0.0014 | 1.92 |
| 38 | 2.93 | 0.0234 | 0.0693 | 0.1384 | 0.0006 | 2.28 |
| 39 | 3.10 | 0.0163 | 0.0490 | 0.0980 | 0.0000 | 3.25 |
| 40 | 3.14 | 0.0137 | 0.0415 | 0.0832 | 0.0000 | 3.83 |
| 41 | 3.18 | 0.0142 | 0.0431 | 0.0863 | 0.0000 | 3.69 |
| 42 | 3.32 | 0.0389 | 0.1159 | 0.2318 | 0.0000 | 1.37 |
| 43 | 3.48 | 0.0216 | 0.0654 | 0.1310 | 0.0000 | 2.43 |
| 44 | 3.48 | 0.0188 | 0.0577 | 0.1158 | 0.0000 | 2.76 |
| 45 | 3.78 | 0.0289 | 0.0829 | 0.1650 | 0.0012 | 1.89 |
| 46 | 3.83 | 0.0293 | 0.0837 | 0.1666 | 0.0034 | 1.83 |
| 47 | 3.85 | 0.0256 | 0.0733 | 0.1460 | 0.0031 | 2.08 |
| 48 | 3.93 | 0.0264 | 0.0752 | 0.1496 | 0.0022 | 2.06 |
| 49 | 5.48 | 0.0583 | 0.1993 | 0.4049 | 0.0001 | 0.798 |
| 50 | 5.61 | 0.0655 | 0.2445 | 0.5009 | 0.0001 | 0.650 |
| 51 | 5.70 | 0.0495 | 0.1684 | 0.3419 | 0.0001 | 0.945 |
| 52 | 5.73 | 0.0468 | 0.1598 | 0.3245 | 0.0000 | 0.996 |
| 53 | 5.81 | 0.0473 | 0.1645 | 0.3346 | 0.0001 | 0.967 |
| 54 | 6.62 | 0.0386 | 0.1145 | 0.2289 | 0.0000 | 1.39 |
| 55 | 6.68 | 0.0392 | 0.1161 | 0.2320 | 0.0000 | 1.37 |
| 56 | 7.20 | 0.0684 | 0.1961 | 0.3905 | 0.0001 | 0.811 |
| 57 | 7.45 | 0.0786 | 0.2072 | 0.4086 | 0.0002 | 0.768 |
| 58 | 7.55 | 0.1357 | 0.3517 | 0.6920 | 0.0001 | 0.452 |
| 59 | 7.85 | 0.3077 | 0.7791 | 1.5290 | 0.0000 | 0.204 |
| 60 | 8.15 | 0.1599 | 0.4035 | 0.7914 | 0.0002 | 0.394 |

Over the whole mesh at 300 K, with the branches numbered by frequency and the means weighted by heat capacity:

| Branch | Mean THz | Heat capacity (kJ/(m³ K)) | Mean speed (km/s) | Mean width (THz) | Particle conductivity (mW/(m K)) |
| --- | --- | --- | --- | --- | --- |
| 1 | 0.65 | 21.2 | 1.065 | 0.0911 | 18.9 |
| 2 | 0.78 | 21.2 | 0.895 | 0.1030 | 19.9 |
| 3 | 0.87 | 21.2 | 0.901 | 0.1178 | 15.5 |
| 4 | 0.95 | 21.3 | 0.836 | 0.1095 | 21.6 |
| 5 | 1.04 | 21.3 | 0.948 | 0.1057 | 21.1 |
| 6 | 1.13 | 21.3 | 0.665 | 0.1322 | 7.6 |
| 7 | 1.23 | 21.3 | 0.794 | 0.1313 | 9.9 |
| 8 | 1.30 | 21.2 | 0.815 | 0.1026 | 12.6 |
| 9 | 1.36 | 21.2 | 0.929 | 0.1159 | 20.8 |
| 10 | 1.44 | 21.2 | 1.030 | 0.1049 | 17.5 |
| 11 | 1.50 | 21.2 | 0.991 | 0.1038 | 16.8 |
| 12 | 1.57 | 21.2 | 0.771 | 0.0896 | 12.8 |
| 13 | 1.65 | 21.2 | 0.730 | 0.1075 | 11.0 |
| 14 | 1.70 | 21.2 | 0.773 | 0.0910 | 12.1 |
| 15 | 1.77 | 21.2 | 0.581 | 0.0841 | 7.0 |
| 16 | 1.84 | 21.2 | 0.876 | 0.0923 | 16.5 |
| 17 | 1.90 | 21.2 | 0.834 | 0.0922 | 14.7 |
| 18 | 1.97 | 21.1 | 0.521 | 0.0920 | 5.6 |
| 19 | 2.06 | 21.1 | 0.658 | 0.0930 | 10.0 |
| 20 | 2.10 | 21.1 | 0.454 | 0.0950 | 5.9 |
| 21 | 2.15 | 21.1 | 0.678 | 0.0897 | 9.6 |
| 22 | 2.19 | 21.1 | 0.592 | 0.0935 | 8.2 |
| 23 | 2.25 | 21.1 | 0.463 | 0.0798 | 5.3 |
| 24 | 2.30 | 21.1 | 0.408 | 0.0856 | 3.1 |
| 25 | 2.34 | 21.1 | 0.408 | 0.0716 | 4.1 |
| 26 | 2.38 | 21.1 | 0.353 | 0.0765 | 2.7 |
| 27 | 2.44 | 21.1 | 0.398 | 0.0914 | 4.0 |
| 28 | 2.53 | 21.0 | 0.251 | 0.1210 | 1.4 |
| 29 | 2.57 | 21.0 | 0.255 | 0.1267 | 0.8 |
| 30 | 2.60 | 21.0 | 0.262 | 0.1253 | 1.2 |
| 31 | 2.63 | 21.0 | 0.268 | 0.1322 | 1.0 |
| 32 | 2.66 | 21.0 | 0.270 | 0.1173 | 1.2 |
| 33 | 2.70 | 21.0 | 0.252 | 0.1005 | 1.0 |
| 34 | 2.74 | 21.0 | 0.283 | 0.0824 | 1.7 |
| 35 | 2.79 | 21.0 | 0.340 | 0.1022 | 2.1 |
| 36 | 2.83 | 21.0 | 0.384 | 0.1118 | 3.3 |
| 37 | 2.86 | 21.0 | 0.352 | 0.1061 | 1.6 |
| 38 | 2.89 | 20.9 | 0.304 | 0.0854 | 2.0 |
| 39 | 2.93 | 20.9 | 0.423 | 0.0882 | 3.6 |
| 40 | 3.00 | 20.9 | 0.432 | 0.0633 | 4.0 |
| 41 | 3.08 | 20.9 | 0.454 | 0.0595 | 4.9 |
| 42 | 3.23 | 20.9 | 0.520 | 0.0773 | 9.1 |
| 43 | 3.36 | 20.8 | 0.413 | 0.0717 | 3.5 |
| 44 | 3.44 | 20.8 | 0.450 | 0.0657 | 4.3 |
| 45 | 3.84 | 20.7 | 0.329 | 0.1708 | 0.8 |
| 46 | 3.88 | 20.7 | 0.354 | 0.1627 | 0.9 |
| 47 | 3.93 | 20.6 | 0.430 | 0.1595 | 1.6 |
| 48 | 4.05 | 20.6 | 0.555 | 0.1649 | 2.9 |
| 49 | 5.43 | 20.0 | 0.154 | 0.1937 | 0.2 |
| 50 | 5.55 | 20.0 | 0.185 | 0.2343 | 0.2 |
| 51 | 5.63 | 19.9 | 0.203 | 0.2385 | 0.3 |
| 52 | 5.71 | 19.9 | 0.251 | 0.1955 | 0.4 |
| 53 | 6.01 | 19.8 | 0.537 | 0.1417 | 2.7 |
| 54 | 6.41 | 19.5 | 0.522 | 0.1217 | 2.7 |
| 55 | 7.05 | 19.2 | 0.912 | 0.1632 | 6.7 |
| 56 | 7.36 | 19.0 | 0.391 | 0.1838 | 1.0 |
| 57 | 7.48 | 19.0 | 0.505 | 0.1754 | 2.1 |
| 58 | 7.71 | 18.8 | 0.517 | 0.4366 | 0.8 |
| 59 | 7.91 | 18.7 | 0.236 | 0.5055 | 0.2 |
| 60 | 8.11 | 18.6 | 0.238 | 0.4043 | 0.2 |

The heat capacity comes to 1.24 MJ/(m³ K), and the last column to 0.385 W/(m K). The mean mode moves at 0.53 km/s and has a width of 0.13 THz, against a mean spacing between branches of 8.20/60 = 0.14 THz. Weighted by the particle conductivity, the median speed is 1.30 km/s, the median lifetime 2.1 ps and the median mean free path 2.7 nm.

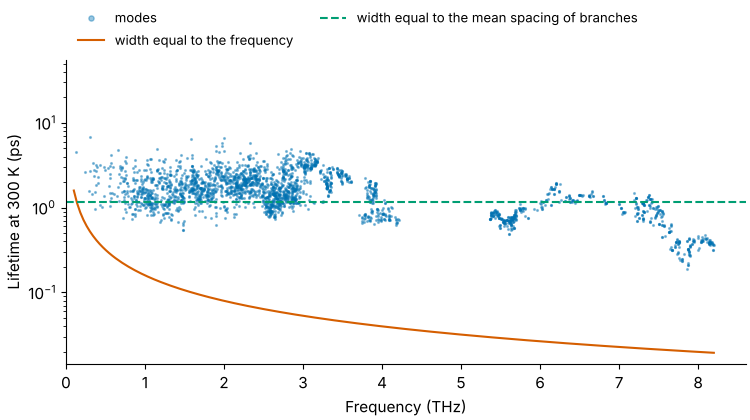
The lifetimes at 300 K of 2,500 modes of S1, picked at random from the mesh's distinct wave vectors. Modes below the dashed line overlap their neighbours, as do some above it where branches crowd. Below the solid line a mode would hardly oscillate, and none of those drawn lies there.

### The conductivity

Conductivities are in W/(m K). x, y and z are the Cartesian axes in which the conventional cell's unit vectors are a = (1.000, 0.000, −0.001), b = (0.001, 1.000, −0.004), c = (0.160, 0.118, 0.980).

| T (K) | xx | yy | zz | yz | xz | xy | Mean as particles | Mean between branches | Mean in total | Width ÷ frequency, capped at 100%, mean by heat capacity |
| --- | --- | --- | --- | --- | --- | --- | --- | --- | --- | --- |
| 50 | 3.623 | 2.555 | 0.095 | −0.025 | −0.008 | 0.012 | 1.981 | 0.110 | 2.091 | 1.0% |
| 100 | 2.146 | 1.584 | 0.065 | −0.013 | −0.002 | 0.004 | 1.104 | 0.161 | 1.265 | 1.8% |
| 150 | 1.553 | 1.171 | 0.058 | −0.009 | 0.000 | 0.001 | 0.756 | 0.171 | 0.927 | 2.6% |
| 200 | 1.237 | 0.940 | 0.056 | −0.007 | 0.001 | 0.000 | 0.573 | 0.171 | 0.745 | 3.5% |
| 300 | 0.904 | 0.690 | 0.058 | −0.005 | 0.002 | −0.001 | 0.385 | 0.165 | 0.550 | 5.2% |
| 400 | 0.727 | 0.556 | 0.061 | −0.003 | 0.003 | −0.001 | 0.290 | 0.158 | 0.448 | 6.9% |
| 500 | 0.617 | 0.472 | 0.065 | −0.003 | 0.004 | −0.001 | 0.232 | 0.153 | 0.385 | 8.7% |
| 600 | 0.542 | 0.415 | 0.069 | −0.002 | 0.004 | −0.001 | 0.194 | 0.148 | 0.342 | 10.4% |
| 750 | 0.464 | 0.356 | 0.075 | −0.002 | 0.005 | −0.001 | 0.155 | 0.144 | 0.299 | 13.0% |
| 900 | 0.411 | 0.317 | 0.081 | −0.001 | 0.005 | −0.001 | 0.129 | 0.140 | 0.270 | 15.6% |

At 300 K the principal values are 0.0575, 0.690 and 0.904, and the terms between branches give 30% of the mean. From 300 to 600 K the mean goes as T to the power −0.69, where particles with a classical heat capacity would give −1. The value at 50 K hangs on few modes, and is the least sure.

With the heat capacity C, the mean conductivity gives the diffusivity κ/C, which sets how fast a change of temperature spreads, and the effusivity √(κC), which sets how much heat a surface takes up.

| T (K) | κ (W/(m K)) | C (MJ/(m³ K)) | Diffusivity (mm²/s) | Effusivity (W √s/(m² K)) |
| --- | --- | --- | --- | --- |
| 100 | 1.26 | 1.03 | 1.22 | 1140 |
| 300 | 0.550 | 1.24 | 0.443 | 830 |
| 600 | 0.342 | 1.27 | 0.269 | 660 |

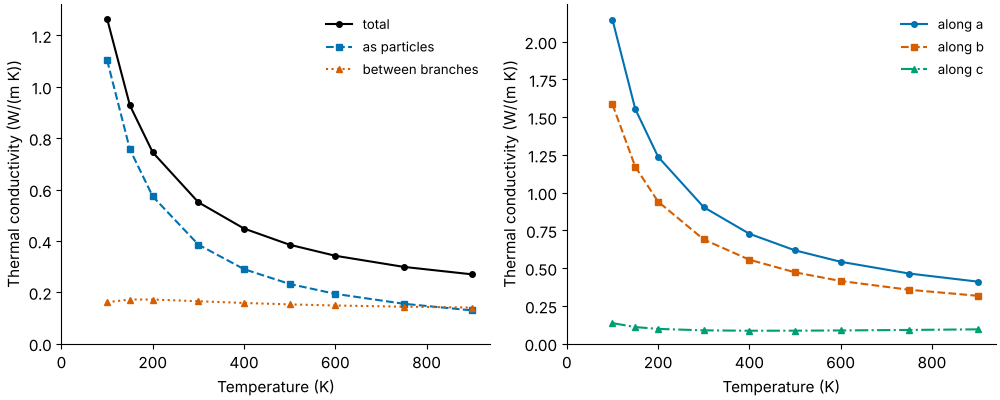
The lattice's thermal conductivity of S1 (on a mesh, with Lorentzian lines), as the mean over directions with its two parts (left), and in total along the conventional cell's axes (right).

### Which phonons carry it

| Frequency (THz) | Particle conductivity at 300 K (mW/(m K)) |
| --- | --- |
| 0.00 to 0.41 | 14.3 |
| 0.41 to 0.82 | 54.3 |
| 0.82 to 1.23 | 47.7 |
| 1.23 to 1.64 | 81.8 |
| 1.64 to 2.05 | 69.2 |
| 2.05 to 2.46 | 45.8 |
| 2.46 to 2.87 | 17.3 |
| 2.87 to 3.28 | 23.3 |
| 3.28 to 3.69 | 7.9 |
| 3.69 to 4.10 | 5.6 |
| 4.10 to 4.51 | 0.7 |
| 4.51 to 4.92 | 0.0 |
| 4.92 to 5.33 | 0.0 |
| 5.33 to 5.74 | 0.9 |
| 5.74 to 6.15 | 2.5 |
| 6.15 to 6.56 | 3.1 |
| 6.56 to 6.97 | 2.6 |
| 6.97 to 7.38 | 5.0 |
| 7.38 to 7.79 | 3.0 |
| 7.79 to 8.20 | 0.4 |

| Mean free path up to (nm) | Share of the particle conductivity |
| --- | --- |
| 0.24 | 0.6% |
| 0.48 | 3.0% |
| 0.96 | 11.5% |
| 1.9 | 34.4% |
| 3.9 | 68.8% |
| 7.7 | 92.1% |
| 15 | 99.6% |

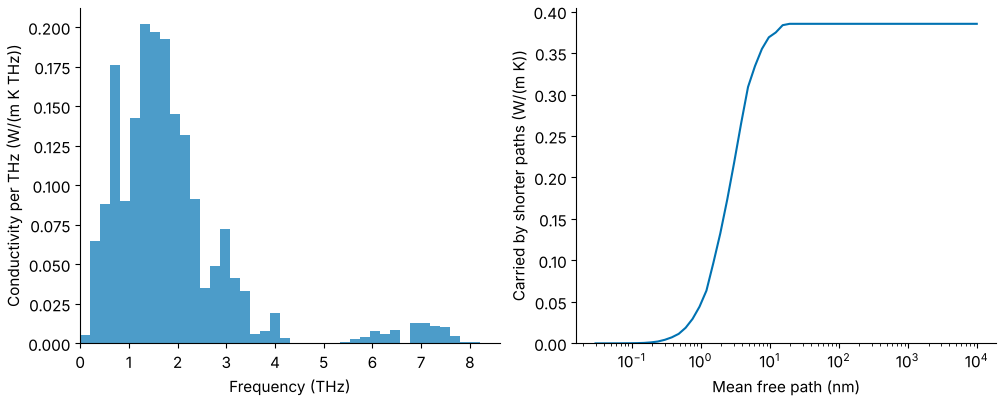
Which phonons of S1 carry the particle part of the conductivity at 300 K, by frequency (left) and accumulated over mean free path (right). Half of it comes from under 1.6 THz, and half from paths shorter than 2.7 nm.

Walls a distance L apart add a rate of about v/L to each mode. This is the mean conductivity with them, taking the terms between branches as unchanged, beside that of an isotopically pure crystal.

| T (K) | Large crystal | L = 10 nm | L = 30 nm | L = 100 nm | L = 1,000 nm | No isotopes |
| --- | --- | --- | --- | --- | --- | --- |
| 100 | 1.26 | 0.756 | 0.996 | 1.16 | 1.25 | 1.27 |
| 300 | 0.550 | 0.461 | 0.513 | 0.538 | 0.549 | 0.550 |
| 600 | 0.342 | 0.316 | 0.332 | 0.339 | 0.342 | 0.342 |

### Convergence

At 300 K, as means over directions in W/(m K):

| Run | Wave vectors | Range of the constants (Å) | As particles | Between branches | Total |
| --- | --- | --- | --- | --- | --- |
| Main | 324 | 6.87 | 0.385 | 0.165 | 0.550 |
| Coarser mesh | 126 | 6.87 | 0.349 | 0.178 | 0.527 |
| Coarser mesh and shorter range | 126 | 5.63 | 0.368 | 0.180 | 0.548 |

The bar below also uses the test against r²SCAN+rVV10 that was made for the thermal expansion, in which the potential's harmonic forces were 0.83 times DFT's, and its anharmonic ones 0.79 times.

The runs' differences give an error bar on the mean at 300 K. Where the finer mesh gives more, what a mesh misses is taken to go as its spacing. The particle part goes as the harmonic constants to the power 3.5, over the square of the cubic ones, and the coherence roughly as the root of the harmonic ones. Scaling each set to match DFT's forces gives the last two rows.

| Source | Arithmetic | Change (W/(m K)) |
| --- | --- | --- |
| Mesh, carried on to an endless one | (0.550 − 0.527)/(∛(324/126) − 1) | 0.062 |
| Range of the constants | 0.548 − 0.527 | 0.021 |
| The potential against DFT, in the particle part | 0.385 × (0.79²/0.83^3.5 − 1) | 0.076 |
| The potential against DFT, in the coherence | 0.165 × (1/√0.83 − 1) | 0.016 |

The root of the sum of their squares is 0.102 W/(m K).

A finite mesh misses the longest sound waves, and relaxation times treat collisions that keep the crystal momentum as if they resisted the flow. Both tend to make the value too low, and leaving out four-phonon scattering and defects makes it too high.

## The polymorph's values

At 300 K the mean is 0.55 ± 0.10 W/(m K). That bar is the mean's alone, and covers the mesh and the range of the third-order constants, and the potential's difference from DFT. It doesn't cover the harmonic supercell's size, four-phonon scattering, the shift of frequencies with temperature or defects, which may matter more.

At 300 K S1 conducts 0.904, 0.690 and 0.0877 W/(m K) along its conventional axes a, b and c. Half of its particle part comes from mean free paths under 2.7 nm, and grains of 30 nm would bring the mean down to 0.513 W/(m K).

The formula for the coherence counts beating within one layer, chain or molecular unit as flow, even where no force joins that unit to the next. So it can overstate the conductivity across weak bonds, and with it the mean, which the bar doesn't cover. This is the lattice's part alone. If it is a metal, as in the DFT that relaxed it, the electrons carry heat too and scatter the phonons, and both are left out. The potential has no spins, so magnetic order, its heat capacity and its coupling to the lattice are left out. For Sr in S1 42% of the rms force isn't harmonic at 600 K, so that element's motion is rough from there. No separate long-range electric term is added to the phonons, so the splitting of longitudinal from transverse optical modes is missing at Γ and rough near it. The values are for a perfect crystal, and assume that the phase survives at each temperature.


